# Inelastic neutron scattering: TlAgAs3AuO9, polymorph S47

The nominal charges in TlAgAs3AuO9 are Tl +1, Ag +1, As +5, Au +1 and O -2.

The phonons here are calculated in the learned interatomic potential that was used for the structure search.

A neutron that creates a phonon loses that phonon's energy, so the scattering at each momentum transfer Q maps the spectrum. For one mode of angular frequency ω and eigenvector e, the strength is |Σ b·exp(−Q·U·Q/2)·(Q·e)/√m|²·(n + 1)·ħ/(2ω). Σ runs over the primitive cell's N atoms, b is the natural element's coherent scattering length in pymatgen's table, U the atom's mean square displacement, m its mass and n the mode's occupation. The dynamical matrix is taken at Q with the atoms' positions in its phases, so e already holds the phase factor through which the atoms interfere. S(Q, E) is the sum of the strengths in an energy bin, averaged over the directions of Q, and divided by N and by the bin's width. Modes under 0.1 THz are left out.

## Polymorph S47

The phonons are the learned potential's, from a supercell of 3240 atoms. In each of 40 shells of Q, 0.25 1/Å thick, 100 vectors were drawn at random. The table gives S(Q, E) in thousandths of fm² per meV and atom, averaged over ranges of Q in 1/Å. Empty rows are skipped. Below the optical modes the scattering comes from few of the vectors, and is the least sure. Warming fills the low modes, but its thermal factor also weakens every one-phonon line, so the warm spectrum can lie under the cold one at high energies.

| Energy (meV) | 20 K, Q 0 to 2 | 20 K, Q 2 to 4 | 20 K, Q 4 to 6 | 20 K, Q 6 to 8 | 20 K, Q 8 to 10 | 300 K, Q 2 to 10 |
| --- | --- | --- | --- | --- | --- | --- |
| 0.0 to 2.6 | 0.3 | 5.7 | 30.0 | 19.1 | 74.0 | 274.3 |
| 2.6 to 5.2 | 2.2 | 17.5 | 57.5 | 94.7 | 147.3 | 304.8 |
| 5.2 to 7.8 | 2.9 | 27.8 | 73.5 | 128.6 | 217.0 | 283.7 |
| 7.8 to 10.4 | 2.3 | 19.4 | 53.4 | 97.2 | 151.4 | 177.8 |
| 10.4 to 12.9 | 2.0 | 13.6 | 37.2 | 69.6 | 112.5 | 111.5 |
| 12.9 to 15.5 | 0.9 | 9.6 | 31.1 | 61.8 | 86.1 | 86.0 |
| 15.5 to 18.1 | 0.8 | 6.1 | 21.1 | 39.5 | 55.1 | 50.8 |
| 18.1 to 20.7 | 1.0 | 7.9 | 21.7 | 33.9 | 55.7 | 44.7 |
| 20.7 to 23.3 | 0.7 | 6.2 | 16.7 | 29.4 | 44.8 | 33.6 |
| 23.3 to 25.9 | 0.6 | 5.4 | 14.8 | 27.3 | 35.7 | 27.1 |
| 25.9 to 28.5 | 0.6 | 6.0 | 16.5 | 27.7 | 44.7 | 29.1 |
| 28.5 to 31.1 | 0.5 | 2.7 | 9.5 | 17.3 | 23.3 | 15.6 |
| 31.1 to 33.6 | 0.8 | 7.7 | 18.4 | 34.9 | 50.7 | 30.5 |
| 33.6 to 36.2 | 0.9 | 12.3 | 32.4 | 58.4 | 82.1 | 49.2 |
| 36.2 to 38.8 | 1.0 | 12.4 | 32.2 | 56.5 | 83.0 | 47.6 |
| 38.8 to 41.4 | 0.9 | 13.5 | 32.5 | 57.6 | 85.8 | 48.0 |
| 41.4 to 44.0 | 1.0 | 7.1 | 18.6 | 34.8 | 52.2 | 27.4 |
| 44.0 to 46.6 | 1.3 | 7.2 | 21.0 | 35.1 | 53.6 | 28.2 |
| 46.6 to 49.2 | 0.7 | 4.0 | 10.5 | 18.5 | 31.7 | 15.3 |
| 49.2 to 51.8 | 0.4 | 2.8 | 7.0 | 11.8 | 19.2 | 9.5 |
| 51.8 to 54.3 | 0.4 | 3.4 | 8.9 | 17.6 | 25.1 | 12.5 |
| 54.3 to 56.9 | 0.4 | 2.9 | 7.1 | 15.6 | 19.5 | 10.0 |
| 56.9 to 59.5 | 0.4 | 2.6 | 5.7 | 10.7 | 16.3 | 7.7 |
| 59.5 to 62.1 | 0.3 | 1.9 | 4.2 | 8.3 | 12.5 | 5.9 |
| 62.1 to 64.7 | 0.1 | 2.0 | 4.7 | 6.8 | 13.8 | 6.1 |
| 64.7 to 67.3 | 0.3 | 5.8 | 16.8 | 26.5 | 42.2 | 20.4 |
| 67.3 to 69.9 | 0.3 | 4.4 | 11.5 | 21.5 | 28.8 | 14.7 |
| 69.9 to 72.5 | 0.3 | 4.7 | 10.9 | 19.4 | 30.9 | 14.4 |
| 72.5 to 75.0 | 0.8 | 9.9 | 23.5 | 41.9 | 69.8 | 31.5 |
| 75.0 to 77.6 | 0.7 | 7.3 | 16.6 | 31.7 | 51.1 | 22.9 |
| 77.6 to 80.2 | 0.4 | 3.4 | 7.5 | 13.9 | 22.6 | 10.1 |
| 80.2 to 82.8 | 0.8 | 5.2 | 12.9 | 22.4 | 36.4 | 16.3 |
| 82.8 to 85.4 | 0.9 | 4.7 | 12.0 | 21.7 | 33.8 | 15.4 |
| 85.4 to 88.0 | 0.6 | 3.0 | 7.1 | 14.6 | 22.6 | 10.0 |
| 88.0 to 90.6 | 0.6 | 3.3 | 7.4 | 14.6 | 22.7 | 10.1 |
| 90.6 to 93.2 | 1.6 | 4.9 | 12.2 | 25.0 | 40.0 | 17.2 |
| 93.2 to 95.7 | 1.9 | 6.1 | 18.3 | 35.4 | 49.2 | 22.5 |
| 95.7 to 98.3 | 0.8 | 2.6 | 8.3 | 15.6 | 21.7 | 10.0 |
| 98.3 to 100.9 | 0.9 | 3.6 | 10.9 | 21.1 | 30.3 | 13.7 |
| 100.9 to 103.5 | 0.5 | 1.7 | 4.9 | 9.5 | 13.8 | 6.2 |
| 103.5 to 106.1 | 0.0 | 0.0 | 0.1 | 0.1 | 0.5 | 0.2 |
| 106.1 to 108.7 | 0.0 | 0.0 | 0.0 | 0.1 | 0.1 | 0.0 |

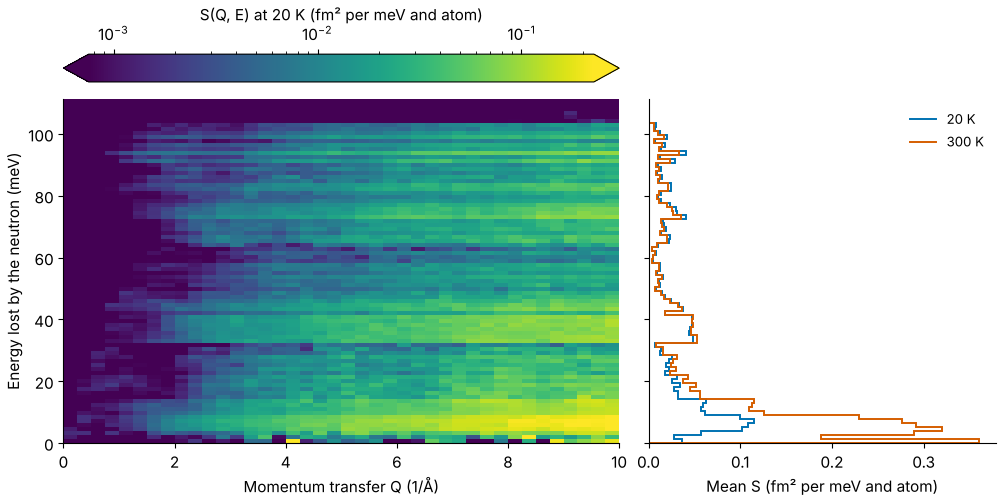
The coherent one-phonon scattering by a powder of S47 at 20 K (left, on a logarithmic scale), and its mean over Q from 2 to 10 1/Å at two temperatures (right). The speckle comes from sampling 100 vectors in each shell of Q.

These are the peaks of the mean spectrum at 20 K. A peak is a bin, 1.29 meV wide, that stands over three combined standard errors above the dip between it and any higher one. The search starts after the first bin that lies wholly above 0.1 THz, and at most the ten highest are listed.

| Energy (meV) | THz | S (fm² per meV and atom) | Standard error of S over ten batches of directions |
| --- | --- | --- | --- |
| 7.1 | 1.72 | 0.1147 | ±0.0024 |
| 21.3 | 5.16 | 0.0309 | ±0.0011 |
| 27.8 | 6.73 | 0.0255 | ±0.0010 |
| 34.3 | 8.29 | 0.0490 | ±0.0011 |
| 40.8 | 9.85 | 0.0478 | ±0.0009 |
| 43.3 | 10.48 | 0.0380 | ±0.0011 |
| 73.1 | 17.68 | 0.0413 | ±0.0006 |
| 83.4 | 20.18 | 0.0246 | ±0.0008 |
| 91.2 | 22.05 | 0.0283 | ±0.0008 |
| 93.8 | 22.68 | 0.0408 | ±0.0007 |

## Limits

As a test, six supercells were drawn from the harmonic phonons' own distribution of displacements, with zero-point motion. This is the rms force that the harmonic constants miss in them, as a share of the whole, at the first of 100, 300 and 600 K where it passes 40%. The test's supercell is smaller than the phonons', and has harmonic constants of its own. A large share need not shift an element's mean frequency much.

| T (K) | All atoms of S47 | O | As | Ag | Au | Tl |
| --- | --- | --- | --- | --- | --- | --- |
| 300 | 19% | 17% | 19% | 44% | 21% | 32% |

The bars cover the sampling alone. Incoherent scattering, absorption, scattering by several phonons and the modes' widths are left out, as is which Q and E an instrument can reach. With the force constants interpolated between the supercell's own wave vectors, S47 has imaginary modes down to 0.14i THz, which are left out of any sum that meets them. At q = (0, 0, −1/6) in the conventional cell's reciprocal axes, interpolation gives 0.14i THz, and a supercell that holds that wave vector gives 0.12 THz. So that mode is an artefact of the interpolation. For Ag in S47 44% of the rms force isn't harmonic at 300 K, so that element's motion is rough from there. No separate long-range electric term is added to the phonons, so the splitting of longitudinal from transverse optical modes is missing at Γ and rough near it.
